# The electronic structure of Fe5Ni4O2F14, state by state (part 2 of 3)

The nominal charges in Fe5Ni4O2F14 are Fe +2, Ni +2, O -2 and F -1. A search with a learned interatomic potential found its low states, of which a few were chosen to stand for the rest. The states were relaxed in DFT (VASP 6.6.1, r²SCAN+rVV10, PAW, a cutoff of 600 eV, no spin-orbit coupling and no U), keeping their symmetry. They were picked by the potential's energies, as the lowest states of the close polymorphs and of some unlike ones, with samples of the orderings, so some low states are left out. The relaxations used a coarser k-mesh than the final energies and bands. Spins started parallel, so other magnetic orders weren't tried here. A structure is given by its space group, its conventional cell in Å and degrees, and one atom of each site, with its Wyckoff position and fractional coordinates. Wave vectors and meshes refer to the primitive cell that was calculated, which isn't always the one printed. An atom's neighbours are those within 1.2 times the distance of its nearest, with each distance scaled by the two atoms' covalent radii, and any within the sum of those radii.

F1-718, an ordering of polymorph F1, has 50 atoms in the cell that was calculated.
Its relaxation, from the learned potential's structure, with the volume in Å³/atom, the pressure in GPa, the largest force in eV/Å and the energy in meV/atom above the last step's:
11.509 -1.08 3.135 +73.08
11.509 -1.07 3.139 +73.07
11.433 -0.78 2.644 +43.57
11.370 -0.14 1.995 +26.53
11.318 +0.17 1.163 +13.00
11.307 +0.32 1.207 +8.67
11.312 +0.33 0.858 +6.53
11.314 +0.03 1.267 +7.08
11.312 +0.34 0.855 +6.49
11.287 +0.19 0.343 +2.43
11.336 -0.14 0.297 +1.11
11.317 -0.12 0.186 +0.43
11.324 +0.08 0.132 +0.17
11.329 -0.01 0.061 +0.04
11.324 +0.35 0.056 +0.03
11.345 -0.21 0.056 +0.02
11.331 +0.10 0.021 0.00
Relaxed:
P1; a 5.830, b 5.867, c 18.307, α 95.3, β 90.9, γ 114.4
Fe 0.019 0.232 0.523
Fe 0.729 0.708 0.877
Fe 0.204 0.664 0.752
Fe 0.954 0.746 0.473
Fe 0.800 0.352 0.245
Fe 0.257 0.755 0.001
Fe 0.783 0.802 0.122
Fe 0.227 0.209 0.877
Fe 0.167 0.122 0.627
Fe 0.308 0.841 0.247
Ni 0.319 0.378 0.368
Ni 0.279 0.299 0.122
Ni 0.682 0.616 0.634
Ni 0.496 0.731 0.508
Ni 0.834 0.906 0.367
Ni 0.700 0.163 0.754
Ni 0.484 0.237 0.496
Ni 0.754 0.255 0.000
O 0.611 0.522 0.439
O 0.360 0.436 0.569
O 0.146 0.081 0.436
O 0.838 0.886 0.562
F 0.017 0.296 0.700
F 0.369 0.537 0.824
F 0.815 0.411 0.562
F 0.980 0.227 0.312
F 0.938 0.127 0.069
F 0.074 0.385 0.946
F 0.030 0.799 0.686
F 0.973 0.716 0.299
F 0.619 0.474 0.176
F 0.089 0.881 0.930
F 0.863 0.515 0.807
F 0.156 0.554 0.445
F 0.135 0.484 0.190
F 0.914 0.606 0.053
F 0.541 0.815 0.700
F 0.873 0.031 0.823
F 0.335 0.936 0.558
F 0.479 0.703 0.317
F 0.419 0.611 0.069
F 0.599 0.902 0.948
F 0.521 0.301 0.687
F 0.471 0.201 0.300
F 0.147 0.985 0.174
F 0.582 0.386 0.931
F 0.381 0.033 0.808
F 0.656 0.036 0.445
F 0.641 0.981 0.191
F 0.434 0.121 0.053
Fe has 4 or 6 O/F at 1.94–2.13 Å; Ni has 5 or 6 O/F at 1.94–2.14 Å; Fe–Fe contacts of 2.34 Å.
By those neighbours, the Fe polyhedra share corners and edges with one another and form sheets; the Ni polyhedra share corners and edges with one another and form chains and sheets. All the bonds between cations and anions together form a three-dimensional network.

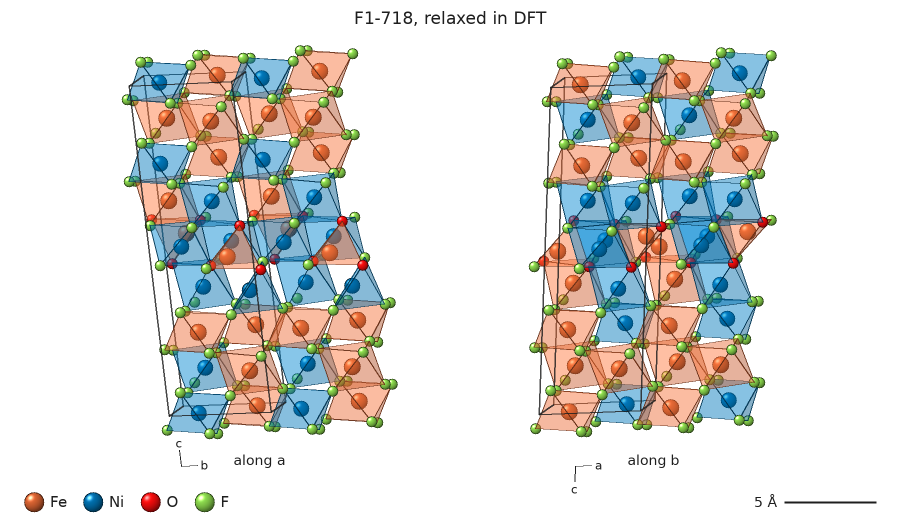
F1-718, relaxed in DFT, seen along a (left) and along b (right), with its conventional cell outlined. Polyhedra are drawn round Fe and Ni.

Volume 11.33 Å³/atom. Energy +0.2 meV/atom above DFT's lowest, where the learned potential had +7.1 above its own lowest of these.
On the final k-mesh, 6×6×2, the largest force is 0.021 eV/Å.
The gap is 0.17 eV, and the smallest direct one 0.18 eV.
The valence top lies at k = (0.000, 0.000, 0.000) in the calculated cell's axes in the down spin, and is 98% Fe d. Its inverse masses along x, y and z are 0.09, 0.23 and 0.01 per electron mass.
The conduction bottom lies at k = (0.500, 0.000, 0.000) in the calculated cell's axes in the down spin, and is 72% Fe d and 22% Ni d. Its inverse masses along x, y and z are 0.02, 0.03 and 0.00 per electron mass.
The net moment's size is 56.00 μB for the 50 atoms, with F 0.09 to 0.12, Fe 3.63 to 3.69, Ni 1.56 to 1.77 and O 0.29 to 0.32 in the atoms' spheres.
The relaxation and the bands in r²SCAN+rVV10 took 25269 s on 60 CPU cores (AMD EPYC), not counting earlier runs of it.
The density of states per eV and atom, smeared by 0.1 eV, against the energy in eV from the valence top. An orbital's share counts only what lies in the atoms' spheres. Energies with no states are left out. Columns: total, F p, Fe d, Ni d, O p, up, down.
-8.0: 1.13 0.67 0.07 0.06 0.04 0.61 0.52
-7.8: 1.13 0.69 0.07 0.06 0.03 0.63 0.50
-7.6: 1.10 0.69 0.06 0.05 0.03 0.66 0.44
-7.4: 1.12 0.73 0.05 0.05 0.03 0.61 0.50
-7.2: 1.22 0.82 0.05 0.05 0.03 0.49 0.73
-7.0: 1.25 0.85 0.05 0.05 0.04 0.40 0.85
-6.8: 1.14 0.74 0.05 0.05 0.06 0.40 0.73
-6.6: 0.94 0.59 0.05 0.04 0.07 0.49 0.46
-6.4: 0.96 0.61 0.05 0.05 0.06 0.58 0.38
-6.2: 1.00 0.67 0.04 0.04 0.06 0.54 0.47
-6.0: 1.13 0.77 0.04 0.04 0.07 0.50 0.63
-5.8: 0.93 0.64 0.03 0.03 0.07 0.35 0.58
-5.6: 0.50 0.34 0.01 0.01 0.05 0.11 0.39
-5.4: 0.25 0.10 0.01 0.01 0.07 0.01 0.24
-5.2: 0.19 0.03 0.01 0.02 0.08 0.00 0.19
-5.0: 0.21 0.03 0.04 0.02 0.07 0.05 0.16
-4.8: 0.29 0.03 0.11 0.04 0.06 0.16 0.12
-4.6: 0.43 0.03 0.18 0.10 0.06 0.32 0.11
-4.4: 0.56 0.04 0.30 0.16 0.01 0.54 0.02
-4.2: 0.82 0.06 0.43 0.27 0.00 0.82 0.00
-4.0: 0.93 0.08 0.37 0.41 0.00 0.93 0.00
-3.8: 0.94 0.10 0.30 0.47 0.01 0.94 0.00
-3.6: 0.93 0.11 0.21 0.55 0.01 0.93 0.00
-3.4: 0.63 0.07 0.14 0.37 0.01 0.63 0.00
-3.2: 0.50 0.05 0.15 0.26 0.01 0.45 0.06
-3.0: 0.84 0.06 0.20 0.50 0.02 0.45 0.39
-2.8: 1.24 0.09 0.28 0.74 0.04 0.52 0.72
-2.6: 1.17 0.10 0.41 0.53 0.04 0.63 0.53
-2.4: 0.85 0.09 0.38 0.28 0.04 0.59 0.26
-2.2: 0.85 0.10 0.29 0.35 0.06 0.51 0.34
-2.0: 0.39 0.05 0.13 0.13 0.05 0.29 0.09
-1.8: 0.15 0.02 0.05 0.04 0.04 0.15 0.00
-1.6: 0.08 0.01 0.03 0.02 0.03 0.08 0.01
-1.4: 0.09 0.00 0.06 0.01 0.01 0.01 0.08
-1.2: 0.02 0.00 0.01 0.00 0.00 0.00 0.02
-1.0: 0.08 0.00 0.03 0.03 0.00 0.00 0.08
-0.8: 0.02 0.00 0.01 0.01 0.00 0.00 0.02
-0.6: 0.11 0.00 0.08 0.01 0.00 0.00 0.11
-0.4: 0.36 0.01 0.29 0.01 0.00 0.00 0.36
-0.2: 0.22 0.01 0.19 0.00 0.00 0.00 0.22
0.0: 0.12 0.00 0.10 0.00 0.00 0.00 0.12
0.2: 0.09 0.00 0.06 0.02 0.00 0.00 0.09
0.4: 0.16 0.00 0.06 0.09 0.00 0.00 0.16
0.6: 0.42 0.01 0.13 0.23 0.00 0.00 0.42
0.8: 0.53 0.02 0.17 0.28 0.01 0.00 0.53
1.0: 0.70 0.03 0.35 0.25 0.01 0.00 0.70
1.2: 0.76 0.03 0.47 0.17 0.01 0.00 0.76
1.4: 0.70 0.03 0.49 0.09 0.01 0.01 0.69
1.6: 0.27 0.01 0.16 0.05 0.01 0.01 0.26
1.8: 0.28 0.01 0.19 0.03 0.01 0.01 0.27
2.0: 0.34 0.02 0.23 0.02 0.01 0.01 0.33
2.2: 0.38 0.03 0.25 0.03 0.01 0.02 0.35
2.4: 0.27 0.02 0.18 0.02 0.01 0.02 0.25
2.6: 0.11 0.01 0.06 0.01 0.01 0.01 0.09
2.8: 0.06 0.00 0.01 0.00 0.00 0.02 0.04
3.0: 0.12 0.01 0.05 0.00 0.00 0.04 0.09
3.2: 0.43 0.03 0.31 0.00 0.00 0.04 0.40
3.4: 0.26 0.02 0.18 0.00 0.00 0.03 0.23
3.6: 0.10 0.01 0.04 0.00 0.00 0.04 0.06
3.8: 0.08 0.01 0.01 0.00 0.00 0.04 0.04
4.0: 0.08 0.01 0.01 0.00 0.00 0.04 0.04
4.2: 0.08 0.01 0.00 0.00 0.00 0.05 0.03
4.4: 0.10 0.01 0.00 0.00 0.00 0.06 0.03
4.6: 0.11 0.01 0.00 0.00 0.00 0.06 0.05
4.8: 0.11 0.01 0.00 0.00 0.00 0.06 0.05
5.0: 0.11 0.02 0.00 0.00 0.01 0.06 0.05
5.2: 0.14 0.02 0.00 0.00 0.01 0.08 0.06
5.4: 0.16 0.02 0.00 0.00 0.01 0.09 0.07
5.6: 0.15 0.02 0.00 0.00 0.01 0.09 0.06
5.8: 0.15 0.02 0.00 0.00 0.00 0.09 0.06
6.0: 0.17 0.02 0.00 0.00 0.01 0.09 0.09
6.2: 0.19 0.03 0.00 0.00 0.01 0.10 0.09
6.4: 0.21 0.03 0.00 0.00 0.01 0.11 0.10
6.6: 0.21 0.03 0.00 0.00 0.01 0.12 0.09
6.8: 0.23 0.03 0.00 0.00 0.01 0.13 0.09
7.0: 0.26 0.04 0.00 0.00 0.01 0.14 0.12
7.2: 0.26 0.03 0.00 0.00 0.01 0.14 0.12
7.4: 0.24 0.03 0.00 0.00 0.01 0.13 0.11
7.6: 0.27 0.04 0.00 0.00 0.01 0.15 0.13
7.8: 0.28 0.04 0.00 0.00 0.01 0.15 0.14
8.0: 0.30 0.04 0.00 0.00 0.01 0.16 0.14
8.2: 0.30 0.04 0.00 0.00 0.01 0.17 0.13
8.4: 0.29 0.04 0.00 0.00 0.01 0.14 0.15
8.6: 0.27 0.03 0.00 0.00 0.01 0.12 0.15
8.8: 0.28 0.04 0.00 0.00 0.01 0.12 0.16
9.0: 0.27 0.04 0.00 0.00 0.01 0.12 0.15
9.2: 0.25 0.03 0.00 0.00 0.01 0.11 0.14
9.4: 0.26 0.04 0.00 0.00 0.01 0.13 0.13
9.6: 0.27 0.04 0.00 0.00 0.01 0.15 0.12
9.8: 0.28 0.04 0.01 0.00 0.01 0.15 0.13
10.0: 0.26 0.04 0.00 0.00 0.01 0.14 0.13
10.2: 0.31 0.04 0.01 0.00 0.01 0.17 0.15

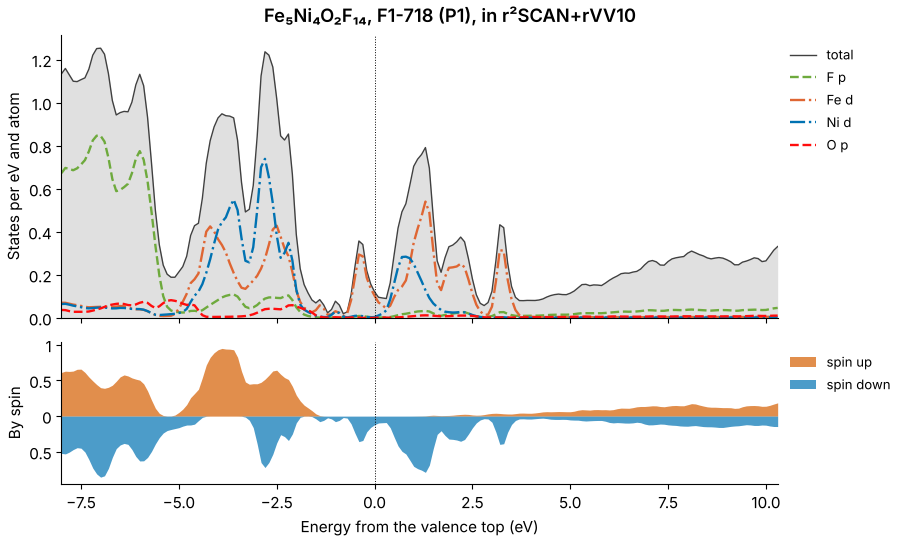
Density of states of F1-718, smeared by 0.1 eV. The gap on the k-mesh is 0.17 eV. The valence top has most weight on Fe d, and the conduction bottom on Fe d. No bands along a path were calculated for this cell of 50 atoms.

F1-SQS, a special quasirandom structure of polymorph F1, has 50 atoms in the cell that was calculated.
The relaxation didn't finish. Its last structure:
P1; a 5.768, b 5.795, c 19.094, α 91.1, β 97.4, γ 115.3
Fe 0.751 0.929 0.420
Fe 0.558 0.684 0.653
Fe 0.673 0.713 0.882
Fe 0.605 0.215 0.768
Fe 0.249 0.793 0.016
Fe 0.301 0.482 0.502
Fe 0.209 0.252 0.883
Fe 0.869 0.783 0.254
Fe 0.762 0.532 0.510
Fe 0.775 0.269 0.004
Ni 0.343 0.297 0.128
Ni 0.391 0.794 0.237
Ni 0.426 0.314 0.359
Ni 0.231 0.968 0.505
Ni 0.047 0.165 0.641
Ni 0.830 0.795 0.117
Ni 0.883 0.304 0.247
Ni 0.119 0.701 0.763
O 0.564 0.644 0.184
O 0.494 0.393 0.828
O 0.144 0.961 0.077
O 0.544 0.595 0.433
F 0.736 0.004 0.310
F 0.613 0.184 0.431
F 0.742 0.060 0.692
F 0.872 0.087 0.932
F 0.634 0.944 0.056
F 0.238 0.966 0.301
F 0.343 0.262 0.583
F 0.231 0.014 0.708
F 0.532 0.131 0.193
F 0.372 0.787 0.573
F 0.484 0.868 0.811
F 0.388 0.099 0.951
F 0.247 0.483 0.297
F 0.021 0.128 0.187
F 0.085 0.646 0.445
F 0.222 0.512 0.692
F 0.369 0.609 0.941
F 0.143 0.445 0.060
F 0.745 0.469 0.312
F 0.864 0.809 0.593
F 0.759 0.536 0.707
F 0.001 0.883 0.831
F 0.641 0.438 0.069
F 0.027 0.606 0.187
F 0.129 0.153 0.425
F 0.937 0.330 0.556
F 0.995 0.385 0.816
F 0.891 0.604 0.953
Fe has 3 to 6 O/F at 1.82–2.24 Å (uncounted ones from 2.11); Ni has 4 to 6 O/F at 1.91–2.17 Å (uncounted ones from 2.24).
By those neighbours, the Fe polyhedra share corners and edges with one another and form isolated groups and sheets; the Ni polyhedra share corners and edges with one another and form sheets. All the bonds between cations and anions together form a three-dimensional network.
Volume 11.40 Å³/atom. Energy +70.8 meV/atom above DFT's lowest, where the learned potential had +91.6 above its own lowest of these.
On the final k-mesh, 4×4×2, the largest force is 0.214 eV/Å.
It is a metal, with 0.217 states per eV and atom at the Fermi level (0.000 up and 0.217 down), whose weight in the atoms' spheres is 79% Fe d and 17% Ni d.
The net moment's size is 56.00 μB for the 50 atoms, with O 0.24 to 0.35, F 0.08 to 0.13, Fe 3.45 to 3.90 and Ni 1.27 to 1.78 in the atoms' spheres.
The relaxation and the bands in r²SCAN+rVV10 took 28028 s on 60 CPU cores (AMD EPYC), not counting earlier runs of it.

F2-1, one ordering of polymorph F2, has 25 atoms in the cell that was calculated.
Its relaxation, from the learned potential's structure, with the volume in Å³/atom, the pressure in GPa, the largest force in eV/Å and the energy in meV/atom above the last step's:
11.468 +0.07 0.172 +0.68
11.446 -0.10 0.056 +0.15
11.453 +0.05 0.044 +0.10
11.454 +0.06 0.014 0.00
Relaxed:
P-1; a 5.763, b 5.853, c 9.185, α 87.8, β 79.3, γ 70.2
Fe 2i 0.576 0.132 0.627
Fe 2i 0.259 0.585 0.124
Fe 1g 0.000 0.500 0.500
Ni 2i 0.829 0.251 0.250
Ni 2i 0.761 0.979 0.009
O 2i 0.105 0.754 0.967
F 2i 0.691 0.792 0.513
F 2i 0.013 0.480 0.275
F 2i 0.335 0.009 0.765
F 2i 0.832 0.033 0.774
F 2i 0.579 0.752 0.987
F 2i 0.500 0.529 0.265
F 2i 0.799 0.253 0.474
Fe has 4 or 6 O/F at 1.90–2.18 Å; Ni has 6 O/F at 1.95–2.15 Å.
By those neighbours, the Fe polyhedra share corners and edges with one another and form sheets; the Ni polyhedra share edges with one another and form chains. All the bonds between cations and anions together form a three-dimensional network.

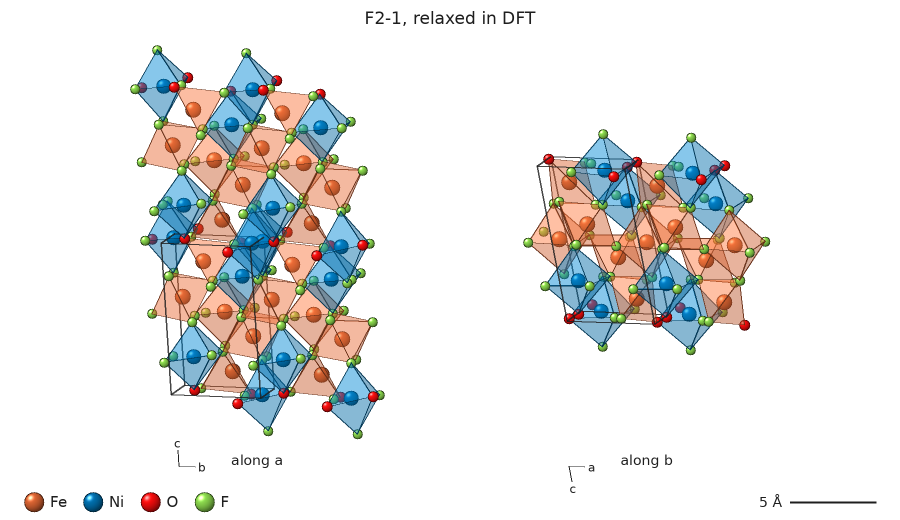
F2-1, relaxed in DFT, seen along a (left) and along b (right), with its conventional cell outlined. Polyhedra are drawn round Fe and Ni.

Volume 11.45 Å³/atom. Energy +6.7 meV/atom above DFT's lowest, where the learned potential had +8.7 above its own lowest of these.
On the final k-mesh, 5×4×3, the largest force is 0.013 eV/Å.
The gap is 0.69 eV, and the smallest direct one 0.70 eV.
The valence top lies at Y in the down spin, and is 94% Fe d. Its inverse masses along x, y and z are 0.02, 0.02 and 0.03 per electron mass.
The conduction bottom lies at Γ in the down spin, and is 67% Ni d, 27% Fe d and 3% F p. Its inverse masses along x, y and z are 0.23, 0.08 and 0.20 per electron mass.
The net moment's size is 28.00 μB for the 25 atoms, with O 0.28, F 0.10 to 0.11, Fe 3.59 to 3.66 and Ni 1.72 to 1.75 in the atoms' spheres.
The relaxation and the bands in r²SCAN+rVV10 took 10446 s on 16 CPU cores (Intel(R) Xeon(R) Processor).
The bands nearest the valence top, in eV from it, for the up spin:
Γ: -2.27 -2.23 -2.15 -2.03 -1.93 -1.77 -1.74 -1.64 1.23 3.93 4.15 6.53 6.71 6.73 6.82 6.98
X: -2.33 -2.28 -2.19 -1.99 -1.93 -1.83 -1.74 -1.61 2.06 2.17 5.75 6.23 6.56 6.62 6.91 6.95
Y: -2.37 -2.24 -2.20 -2.05 -1.86 -1.76 -1.62 -1.45 3.21 3.28 5.07 5.15 5.38 5.41 6.81 6.85
Z: -2.39 -2.31 -2.21 -2.07 -2.04 -1.85 -1.63 -1.62 3.31 3.42 4.84 4.90 5.87 5.90 6.52 6.73
R_2: -2.34 -2.32 -2.24 -2.22 -2.09 -1.82 -1.73 -1.59 4.10 4.22 4.46 4.82 5.58 5.85 6.22 6.30
T_2: -2.36 -2.31 -2.25 -2.17 -2.11 -1.84 -1.73 -1.64 3.76 4.02 5.17 5.36 5.63 5.67 6.03 6.32
U_2: -2.35 -2.24 -2.23 -2.12 -1.97 -1.93 -1.68 -1.63 3.57 3.69 4.23 4.24 6.36 6.64 6.77 6.98
V_2: -2.27 -2.27 -2.23 -2.06 -1.97 -1.72 -1.59 -1.47 3.67 3.70 3.85 3.94 6.57 6.61 6.71 6.91
0.5 of the way from Γ to X: -2.31 -2.24 -2.16 -2.01 -1.93 -1.80 -1.74 -1.62 1.46 3.02 5.05 6.52 6.59 6.75 6.86 6.94
0.5 of the way from Y to Γ: -2.29 -2.24 -2.13 -2.02 -1.93 -1.77 -1.67 -1.56 1.82 4.30 4.45 5.06 6.07 6.39 6.73 6.94
0.5 of the way from Γ to Z: -2.33 -2.30 -2.19 -2.03 -1.98 -1.83 -1.72 -1.61 1.87 4.13 4.66 5.19 5.96 6.53 6.88 7.03
0.5 of the way from R_2 to Γ: -2.33 -2.27 -2.19 -2.10 -2.04 -1.82 -1.69 -1.66 2.15 3.78 5.21 5.78 5.99 6.29 6.42 6.47
0.5 of the way from Γ to T_2: -2.36 -2.25 -2.22 -2.11 -1.96 -1.88 -1.67 -1.66 2.04 4.29 4.74 5.66 5.88 6.13 6.73 6.80
0.5 of the way from U_2 to Γ: -2.33 -2.23 -2.19 -2.05 -1.96 -1.84 -1.73 -1.61 1.98 3.68 5.00 5.47 5.63 6.56 6.83 7.08
0.5 of the way from Γ to V_2: -2.35 -2.22 -2.15 -2.03 -1.95 -1.75 -1.65 -1.56 2.01 3.44 5.09 5.42 5.56 6.60 6.79 7.04
The bands nearest the valence top, in eV from it, for the down spin:
Γ: -2.36 -2.28 -1.86 -0.43 -0.42 -0.30 -0.20 -0.01 0.69 0.83 0.86 0.88 0.95 1.04 1.07 1.17
X: -2.36 -2.29 -1.86 -0.42 -0.42 -0.30 -0.20 -0.02 0.73 0.81 0.84 0.87 0.94 1.02 1.08 1.19
Y: -2.34 -2.28 -1.90 -0.42 -0.33 -0.31 -0.16 0.00 0.75 0.78 0.95 0.98 1.01 1.01 1.05 1.14
Z: -2.39 -2.16 -1.98 -0.39 -0.34 -0.32 -0.16 0.00 0.78 0.78 0.84 0.86 0.89 1.03 1.10 1.15
R_2: -2.37 -2.15 -1.99 -0.43 -0.40 -0.31 -0.21 -0.03 0.69 0.75 0.77 0.89 1.00 1.01 1.05 1.13
T_2: -2.38 -2.14 -1.99 -0.41 -0.41 -0.31 -0.21 -0.04 0.72 0.76 0.80 0.83 1.02 1.05 1.09 1.09
U_2: -2.39 -2.17 -1.98 -0.39 -0.34 -0.31 -0.16 0.00 0.76 0.79 0.83 0.89 0.90 0.99 1.09 1.12
V_2: -2.35 -2.29 -1.90 -0.41 -0.33 -0.31 -0.17 0.00 0.76 0.77 0.92 0.95 1.02 1.03 1.10 1.17
0.5 of the way from Γ to X: -2.36 -2.28 -1.86 -0.43 -0.42 -0.30 -0.20 -0.01 0.71 0.82 0.86 0.87 0.94 1.03 1.07 1.17
0.5 of the way from Y to Γ: -2.34 -2.28 -1.88 -0.42 -0.38 -0.31 -0.18 -0.01 0.71 0.81 0.90 0.96 0.99 1.04 1.06 1.16
0.5 of the way from Γ to Z: -2.33 -2.26 -1.91 -0.41 -0.38 -0.31 -0.18 -0.01 0.73 0.83 0.86 0.87 0.97 1.02 1.10 1.11
0.5 of the way from R_2 to Γ: -2.32 -2.27 -1.92 -0.43 -0.41 -0.31 -0.20 -0.01 0.72 0.77 0.84 0.90 1.01 1.04 1.05 1.13
0.5 of the way from Γ to T_2: -2.33 -2.28 -1.92 -0.42 -0.41 -0.32 -0.20 -0.02 0.73 0.79 0.82 0.89 0.99 1.06 1.09 1.13
0.5 of the way from U_2 to Γ: -2.33 -2.26 -1.91 -0.41 -0.38 -0.31 -0.18 -0.01 0.74 0.84 0.84 0.88 0.97 1.01 1.04 1.12
0.5 of the way from Γ to V_2: -2.35 -2.29 -1.88 -0.42 -0.38 -0.31 -0.18 -0.01 0.74 0.81 0.88 0.96 0.97 1.02 1.07 1.18
The density of states per eV and atom, smeared by 0.1 eV, against the energy in eV from the valence top. An orbital's share counts only what lies in the atoms' spheres. Energies with no states are left out. Columns: total, O p, F p, Fe d, Ni d, up, down.
-8.0: 1.17 0.02 0.71 0.07 0.08 0.71 0.46
-7.8: 1.19 0.02 0.74 0.06 0.08 0.69 0.50
-7.6: 1.03 0.02 0.66 0.05 0.05 0.57 0.46
-7.4: 1.13 0.02 0.75 0.05 0.05 0.58 0.55
-7.2: 1.23 0.02 0.84 0.05 0.04 0.54 0.68
-7.0: 1.11 0.03 0.76 0.05 0.04 0.39 0.72
-6.8: 1.15 0.04 0.79 0.05 0.04 0.39 0.76
-6.6: 1.07 0.05 0.72 0.05 0.05 0.49 0.59
-6.4: 0.97 0.06 0.62 0.04 0.05 0.58 0.39
-6.2: 1.07 0.07 0.70 0.04 0.05 0.64 0.43
-6.0: 1.09 0.06 0.75 0.03 0.05 0.55 0.55
-5.8: 0.98 0.07 0.67 0.02 0.05 0.38 0.61
-5.6: 0.69 0.10 0.39 0.02 0.05 0.19 0.49
-5.4: 0.38 0.11 0.15 0.01 0.04 0.07 0.31
-5.2: 0.19 0.07 0.04 0.00 0.02 0.01 0.18
-5.0: 0.10 0.04 0.01 0.00 0.01 0.00 0.10
-4.8: 0.21 0.09 0.03 0.00 0.03 0.00 0.21
-4.6: 0.07 0.03 0.01 0.01 0.01 0.01 0.06
-4.4: 0.36 0.05 0.02 0.18 0.07 0.26 0.10
-4.2: 0.79 0.05 0.05 0.42 0.19 0.70 0.10
-4.0: 0.87 0.00 0.07 0.41 0.32 0.86 0.00
-3.8: 1.02 0.00 0.10 0.36 0.49 1.02 0.00
-3.6: 1.01 0.00 0.10 0.25 0.59 1.01 0.00
-3.4: 0.98 0.01 0.09 0.18 0.64 0.98 0.00
-3.2: 0.48 0.01 0.05 0.16 0.23 0.48 0.00
-3.0: 0.37 0.01 0.04 0.20 0.10 0.34 0.03
-2.8: 0.88 0.02 0.07 0.32 0.40 0.50 0.38
-2.6: 1.53 0.05 0.10 0.47 0.79 0.73 0.81
-2.4: 1.47 0.06 0.12 0.47 0.72 0.72 0.74
-2.2: 0.72 0.04 0.08 0.30 0.25 0.48 0.23
-2.0: 0.44 0.05 0.05 0.14 0.16 0.31 0.13
-1.8: 0.36 0.07 0.04 0.09 0.13 0.28 0.08
-1.6: 0.27 0.07 0.03 0.08 0.07 0.27 0.00
-1.4: 0.04 0.01 0.00 0.01 0.01 0.04 0.00
-0.6: 0.04 0.00 0.00 0.04 0.00 0.00 0.04
-0.4: 0.42 0.00 0.01 0.35 0.01 0.00 0.42
-0.2: 0.33 0.00 0.01 0.28 0.01 0.00 0.33
0.0: 0.19 0.00 0.00 0.16 0.01 0.00 0.19
0.2: 0.02 0.00 0.00 0.01 0.00 0.00 0.02
0.6: 0.10 0.00 0.00 0.02 0.06 0.00 0.10
0.8: 0.59 0.00 0.02 0.14 0.37 0.00 0.59
1.0: 0.67 0.00 0.03 0.25 0.32 0.00 0.67
1.2: 0.63 0.00 0.02 0.37 0.17 0.00 0.63
1.4: 0.63 0.00 0.03 0.43 0.10 0.00 0.63
1.6: 0.50 0.01 0.02 0.34 0.06 0.01 0.49
1.8: 0.41 0.01 0.02 0.26 0.06 0.01 0.40
2.0: 0.47 0.02 0.02 0.27 0.09 0.01 0.46
2.2: 0.34 0.01 0.02 0.21 0.04 0.02 0.32
2.4: 0.29 0.01 0.02 0.19 0.03 0.01 0.28
2.6: 0.08 0.00 0.01 0.04 0.01 0.02 0.06
2.8: 0.17 0.00 0.01 0.10 0.00 0.03 0.14
3.0: 0.34 0.00 0.02 0.25 0.01 0.02 0.32
3.2: 0.39 0.00 0.02 0.28 0.00 0.04 0.35
3.4: 0.28 0.00 0.02 0.19 0.00 0.04 0.24
3.6: 0.06 0.00 0.01 0.01 0.00 0.03 0.03
3.8: 0.06 0.00 0.01 0.01 0.00 0.03 0.03
4.0: 0.10 0.00 0.01 0.01 0.00 0.06 0.04
4.2: 0.10 0.00 0.01 0.00 0.00 0.06 0.04
4.4: 0.10 0.00 0.01 0.00 0.00 0.06 0.04
4.6: 0.07 0.00 0.01 0.00 0.00 0.04 0.03
4.8: 0.09 0.00 0.01 0.00 0.00 0.04 0.05
5.0: 0.14 0.00 0.02 0.00 0.00 0.07 0.06
5.2: 0.15 0.00 0.02 0.00 0.00 0.09 0.06
5.4: 0.15 0.01 0.02 0.00 0.00 0.10 0.05
5.6: 0.13 0.00 0.02 0.00 0.00 0.08 0.05
5.8: 0.16 0.01 0.02 0.00 0.00 0.08 0.07
6.0: 0.17 0.01 0.02 0.00 0.00 0.08 0.09
6.2: 0.21 0.01 0.03 0.01 0.00 0.10 0.11
6.4: 0.19 0.01 0.03 0.00 0.00 0.11 0.08
6.6: 0.21 0.01 0.03 0.00 0.00 0.13 0.08
6.8: 0.22 0.01 0.03 0.00 0.00 0.14 0.08
7.0: 0.27 0.01 0.04 0.00 0.00 0.16 0.11
7.2: 0.28 0.01 0.04 0.01 0.00 0.15 0.12
7.4: 0.27 0.01 0.04 0.01 0.00 0.14 0.14
7.6: 0.27 0.01 0.04 0.00 0.00 0.14 0.14
7.8: 0.30 0.01 0.04 0.01 0.00 0.15 0.15
8.0: 0.33 0.01 0.04 0.01 0.00 0.15 0.17
8.2: 0.27 0.01 0.04 0.00 0.00 0.14 0.13
8.4: 0.28 0.01 0.04 0.00 0.00 0.15 0.12
8.6: 0.29 0.01 0.04 0.01 0.00 0.14 0.15
8.8: 0.30 0.01 0.04 0.01 0.00 0.15 0.15
9.0: 0.27 0.01 0.04 0.01 0.00 0.12 0.14
9.2: 0.27 0.01 0.04 0.01 0.00 0.13 0.14
9.4: 0.27 0.01 0.04 0.01 0.00 0.12 0.15
9.6: 0.29 0.01 0.04 0.01 0.00 0.14 0.15
9.8: 0.27 0.01 0.04 0.01 0.00 0.13 0.13
10.0: 0.27 0.01 0.04 0.00 0.00 0.15 0.12
10.2: 0.30 0.01 0.04 0.01 0.00 0.17 0.13

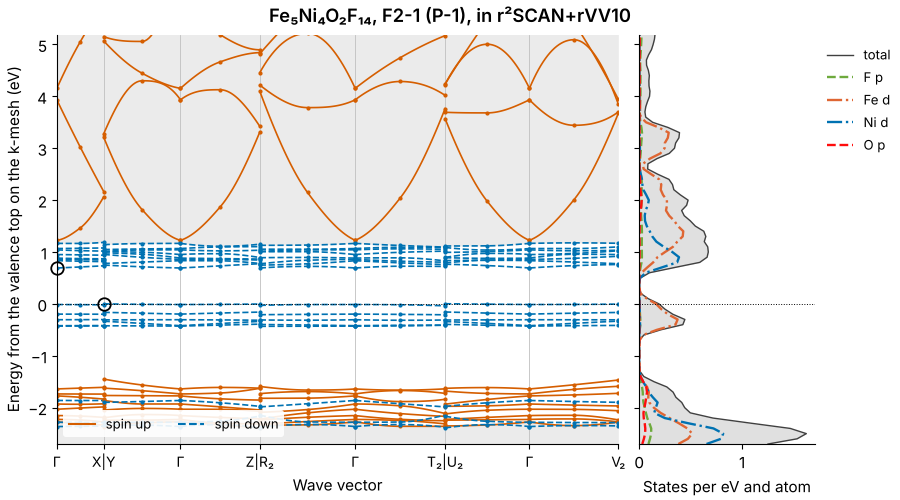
Bands and density of states of F2-1, in its cell of 25 atoms. The gap is 0.69 eV and indirect. The valence top lies at Y with most weight on Fe d, and the conduction bottom at Γ with most on Ni d. Dots are calculated levels and lines join them in order of energy; only 16 bands round the valence top were kept for each spin, and any others lie in the grey areas. Rings mark the band edges.

F2-226, an ordering of polymorph F2, has 50 atoms in the cell that was calculated.
Its relaxation, from the learned potential's structure, with the volume in Å³/atom, the pressure in GPa, the largest force in eV/Å and the energy in meV/atom above the last step's:
11.456 -0.83 3.234 +76.58
11.406 -0.50 2.508 +41.16
11.346 +0.35 1.047 +8.39
11.296 +0.43 0.487 +3.43
11.348 +0.23 1.104 +4.90
11.353 +0.05 0.779 +2.50
11.387 -0.19 0.585 +2.05
11.356 -0.07 0.557 +1.11
11.341 +0.03 1.016 +1.52
11.356 -0.07 0.559 +1.06
11.355 +0.02 0.089 +0.05
11.356 +0.02 0.045 +0.02
11.359 +0.50 0.019 0.00
11.409 -0.64 0.089 +0.22
11.374 -0.27 0.012 +0.01
11.369 -0.03 0.018 0.00
Relaxed:
P1; a 6.690, b 9.299, c 10.048, α 69.7, β 76.2, γ 88.1
Fe 0.057 0.139 0.031
Fe 0.461 0.339 0.622
Fe 0.393 0.004 0.875
Fe 0.034 0.166 0.382
Fe 0.501 0.995 0.506
Fe 0.094 0.823 0.247
Fe 0.577 0.631 0.017
Fe 0.602 0.012 0.127
Fe 0.934 0.496 0.866
Fe 0.003 0.504 0.493
Ni 0.572 0.328 0.260
Ni 0.916 0.170 0.747
Ni 0.382 0.370 0.982
Ni 0.084 0.491 0.121
Ni 0.428 0.671 0.748
Ni 0.968 0.835 0.624
Ni 0.903 0.873 0.986
Ni 0.544 0.667 0.375
O 0.831 0.091 0.961
O 0.082 0.357 0.996
O 0.341 0.588 0.965
O 0.154 0.920 0.033
F 0.795 0.999 0.523
F 0.097 0.593 0.264
F 0.708 0.500 0.482
F 0.462 0.447 0.762
F 0.215 0.186 0.759
F 0.596 0.856 0.987
F 0.058 0.051 0.250
F 0.862 0.342 0.276
F 0.896 0.645 0.012
F 0.477 0.235 0.476
F 0.016 0.267 0.526
F 0.416 0.891 0.730
F 0.283 0.321 0.223
F 0.655 0.388 0.036
F 0.622 0.156 0.731
F 0.299 0.517 0.504
F 0.591 0.107 0.282
F 0.205 0.988 0.496
F 0.958 0.943 0.767
F 0.737 0.675 0.771
F 0.549 0.550 0.237
F 0.391 0.842 0.271
F 0.405 0.151 0.014
F 0.989 0.739 0.468
F 0.529 0.763 0.528
F 0.905 0.398 0.718
F 0.782 0.809 0.227
F 0.141 0.670 0.717
Fe has 4 to 6 O/F at 1.88–2.19 Å (uncounted ones from 2.25); Ni has 5 or 6 O/F at 1.95–2.23 Å (uncounted ones from 2.23).
By those neighbours, the Fe polyhedra share corners and edges with one another and form a three-dimensional network; the Ni polyhedra share corners, edges and faces with one another and form sheets. All the bonds between cations and anions together form a three-dimensional network.

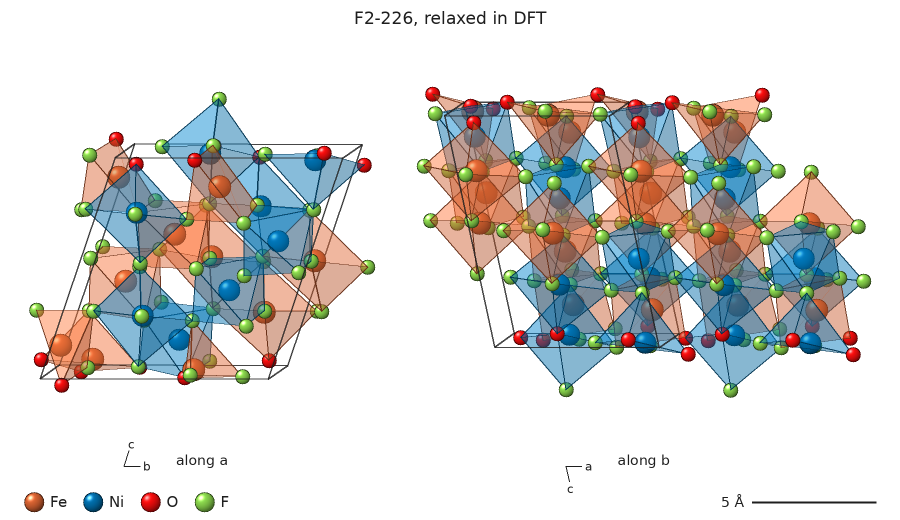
F2-226, relaxed in DFT, seen along a (left) and along b (right), with its conventional cell outlined. Polyhedra are drawn round Fe and Ni.

Volume 11.37 Å³/atom. Energy +16.8 meV/atom above DFT's lowest, where the learned potential had +21.0 above its own lowest of these.
On the final k-mesh, 5×4×4, the largest force is 0.018 eV/Å.
The gap is 0.25 eV, and the smallest direct one 0.25 eV.
The valence top lies at k = (0.000, 0.500, 0.000) in the calculated cell's axes in the down spin, and is 90% Fe d and 7% Ni d. Its inverse masses along x, y and z are 0.09, 0.03 and 0.03 per electron mass.
The conduction bottom lies at k = (-0.200, 0.250, 0.500) in the calculated cell's axes in the down spin, and is 83% Ni d, 10% Fe d and 4% F p. Its inverse masses along x, y and z are 0.08, 0.07 and 0.09 per electron mass.
The net moment's size is 56.00 μB for the 50 atoms, with F 0.09 to 0.11, Ni 1.71 to 1.77, Fe 3.58 to 3.68 and O 0.26 to 0.30 in the atoms' spheres.
The relaxation and the bands in r²SCAN+rVV10 took 18962 s on 60 CPU cores (AMD EPYC), not counting earlier runs of it.
The density of states per eV and atom, smeared by 0.1 eV, against the energy in eV from the valence top. An orbital's share counts only what lies in the atoms' spheres. Energies with no states are left out. Columns: total, F p, Ni d, Fe d, O p, up, down.
-8.0: 1.13 0.70 0.07 0.06 0.02 0.64 0.49
-7.8: 1.10 0.69 0.06 0.06 0.02 0.62 0.48
-7.6: 1.11 0.72 0.05 0.05 0.03 0.61 0.51
-7.4: 1.18 0.78 0.05 0.05 0.03 0.59 0.59
-7.2: 1.20 0.82 0.05 0.05 0.03 0.47 0.73
-7.0: 1.20 0.82 0.05 0.05 0.03 0.40 0.79
-6.8: 1.10 0.73 0.05 0.05 0.05 0.46 0.64
-6.6: 0.98 0.64 0.05 0.05 0.06 0.52 0.46
-6.4: 0.98 0.64 0.05 0.04 0.07 0.54 0.44
-6.2: 1.04 0.70 0.04 0.04 0.06 0.53 0.51
-6.0: 0.96 0.66 0.04 0.03 0.06 0.45 0.52
-5.8: 0.77 0.49 0.03 0.03 0.07 0.26 0.51
-5.6: 0.44 0.21 0.02 0.03 0.10 0.10 0.35
-5.4: 0.27 0.07 0.02 0.02 0.10 0.07 0.20
-5.2: 0.11 0.02 0.01 0.00 0.05 0.00 0.10
-5.0: 0.18 0.02 0.02 0.01 0.08 0.00 0.18
-4.8: 0.16 0.02 0.03 0.01 0.06 0.03 0.12
-4.6: 0.40 0.03 0.17 0.13 0.03 0.35 0.05
-4.4: 0.78 0.05 0.27 0.33 0.05 0.69 0.09
-4.2: 1.00 0.07 0.40 0.40 0.05 0.92 0.09
-4.0: 1.06 0.09 0.53 0.36 0.01 1.06 0.01
-3.8: 1.04 0.11 0.59 0.27 0.00 1.04 0.00
-3.6: 0.87 0.10 0.51 0.20 0.01 0.87 0.00
-3.4: 0.47 0.06 0.24 0.13 0.01 0.47 0.01
-3.2: 0.59 0.05 0.32 0.16 0.01 0.30 0.29
-3.0: 1.15 0.08 0.70 0.25 0.03 0.42 0.73
-2.8: 1.19 0.10 0.57 0.39 0.03 0.58 0.60
-2.6: 1.15 0.10 0.43 0.49 0.04 0.69 0.45
-2.4: 0.89 0.09 0.27 0.42 0.05 0.62 0.27
-2.2: 0.39 0.05 0.08 0.19 0.04 0.35 0.04
-2.0: 0.24 0.03 0.04 0.10 0.05 0.24 0.00
-1.8: 0.16 0.02 0.03 0.07 0.03 0.16 0.00
-1.6: 0.11 0.01 0.01 0.05 0.02 0.11 0.00
-1.4: 0.08 0.00 0.01 0.04 0.03 0.08 0.00
-1.2: 0.02 0.00 0.00 0.01 0.01 0.02 0.00
-0.6: 0.19 0.01 0.01 0.15 0.00 0.00 0.19
-0.4: 0.43 0.01 0.01 0.36 0.00 0.00 0.43
-0.2: 0.25 0.01 0.01 0.21 0.00 0.00 0.25
0.0: 0.13 0.00 0.01 0.10 0.00 0.00 0.13
0.2: 0.12 0.00 0.09 0.02 0.00 0.00 0.12
0.4: 0.31 0.01 0.23 0.03 0.00 0.00 0.31
0.6: 0.43 0.02 0.29 0.08 0.00 0.00 0.43
0.8: 0.52 0.02 0.27 0.17 0.00 0.00 0.52
1.0: 0.60 0.03 0.18 0.32 0.00 0.00 0.60
1.2: 0.64 0.03 0.10 0.44 0.00 0.00 0.64
1.4: 0.46 0.02 0.04 0.34 0.01 0.01 0.45
1.6: 0.34 0.01 0.04 0.23 0.01 0.01 0.33
1.8: 0.38 0.02 0.04 0.26 0.01 0.01 0.37
2.0: 0.36 0.02 0.02 0.25 0.01 0.02 0.35
2.2: 0.26 0.02 0.01 0.18 0.01 0.02 0.24
2.4: 0.19 0.01 0.01 0.12 0.01 0.02 0.16
2.6: 0.17 0.01 0.00 0.11 0.01 0.02 0.16
2.8: 0.24 0.01 0.00 0.16 0.01 0.03 0.21
3.0: 0.41 0.02 0.00 0.30 0.00 0.03 0.38
3.2: 0.37 0.02 0.00 0.26 0.00 0.04 0.33
3.4: 0.14 0.01 0.00 0.07 0.00 0.03 0.11
3.6: 0.07 0.01 0.00 0.01 0.00 0.04 0.03
3.8: 0.08 0.01 0.00 0.01 0.00 0.04 0.03
4.0: 0.08 0.01 0.00 0.01 0.00 0.04 0.04
4.2: 0.09 0.01 0.00 0.00 0.00 0.05 0.04
4.4: 0.11 0.02 0.00 0.00 0.00 0.06 0.05
4.6: 0.10 0.01 0.00 0.00 0.00 0.06 0.04
4.8: 0.11 0.01 0.00 0.00 0.00 0.06 0.05
5.0: 0.13 0.02 0.00 0.00 0.00 0.08 0.05
5.2: 0.15 0.02 0.00 0.00 0.01 0.08 0.06
5.4: 0.16 0.02 0.00 0.00 0.01 0.09 0.07
5.6: 0.15 0.02 0.00 0.00 0.01 0.09 0.06
5.8: 0.18 0.03 0.00 0.00 0.01 0.10 0.08
6.0: 0.19 0.03 0.00 0.00 0.01 0.11 0.08
6.2: 0.20 0.03 0.00 0.00 0.01 0.11 0.10
6.4: 0.21 0.03 0.00 0.00 0.01 0.12 0.09
6.6: 0.23 0.03 0.00 0.00 0.01 0.12 0.10
6.8: 0.25 0.03 0.00 0.00 0.01 0.14 0.11
7.0: 0.25 0.03 0.00 0.00 0.01 0.14 0.11
7.2: 0.27 0.04 0.00 0.00 0.01 0.15 0.12
7.4: 0.27 0.03 0.00 0.00 0.01 0.14 0.13
7.6: 0.30 0.04 0.00 0.01 0.01 0.15 0.14
7.8: 0.28 0.04 0.00 0.00 0.01 0.14 0.14
8.0: 0.29 0.04 0.00 0.00 0.01 0.15 0.14
8.2: 0.29 0.04 0.00 0.00 0.01 0.14 0.15
8.4: 0.28 0.04 0.00 0.00 0.01 0.12 0.15
8.6: 0.27 0.04 0.00 0.00 0.01 0.12 0.15
8.8: 0.27 0.04 0.00 0.01 0.01 0.12 0.15
9.0: 0.26 0.04 0.00 0.00 0.01 0.12 0.13
9.2: 0.27 0.04 0.00 0.00 0.01 0.15 0.12
9.4: 0.28 0.04 0.00 0.01 0.01 0.16 0.12
9.6: 0.29 0.04 0.00 0.01 0.01 0.16 0.13
9.8: 0.30 0.04 0.00 0.01 0.01 0.17 0.13
10.0: 0.34 0.05 0.00 0.01 0.01 0.19 0.15
10.2: 0.36 0.05 0.00 0.01 0.01 0.18 0.18
10.4: 0.38 0.05 0.00 0.01 0.01 0.20 0.18
10.6: 0.38 0.05 0.00 0.01 0.01 0.19 0.20

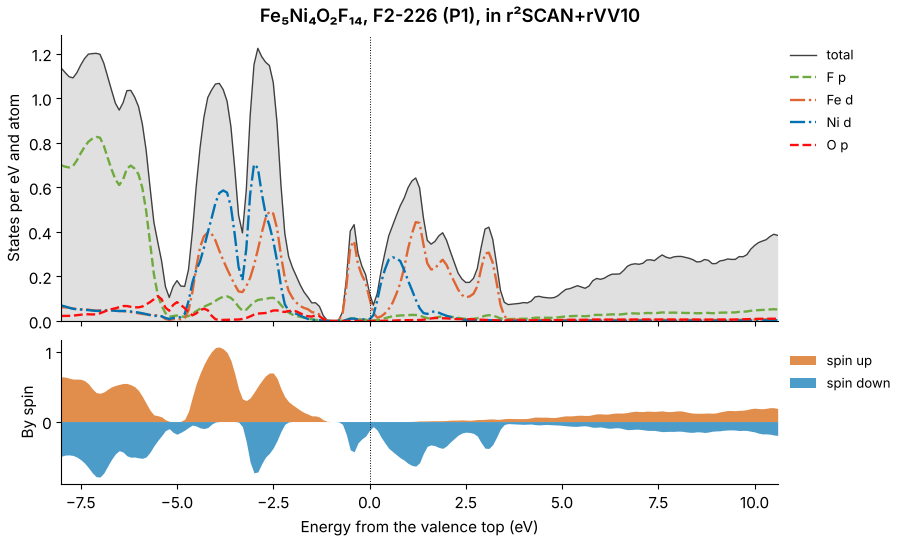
Density of states of F2-226, smeared by 0.1 eV. The gap on the k-mesh is 0.25 eV. The valence top has most weight on Fe d, and the conduction bottom on Ni d. No bands along a path were calculated for this cell of 50 atoms.

F2-57, an ordering of polymorph F2, has 50 atoms in the cell that was calculated.
Its relaxation, from the learned potential's structure, with the volume in Å³/atom, the pressure in GPa, the largest force in eV/Å and the energy in meV/atom above the last step's:
11.456 -0.69 2.862 +90.60
11.424 -0.47 2.372 +54.71
11.424 -0.47 2.375 +54.05
11.375 +0.01 1.159 +13.04
11.393 +0.51 0.240 +1.39
11.394 +0.31 0.153 +0.44
11.446 -0.10 0.277 +0.48
11.454 -0.12 0.137 +0.09
11.445 -0.05 0.157 +0.08
11.445 -0.06 0.156 +0.11
11.441 -0.02 0.030 0.00
Relaxed:
P1; a 6.716, b 9.430, c 9.899, α 69.7, β 77.4, γ 89.8
Fe 0.582 0.336 0.248
Fe 0.469 0.332 0.628
Fe 0.031 0.166 0.372
Fe 0.494 0.002 0.504
Fe 0.405 0.670 0.758
Fe 0.961 0.833 0.623
Fe 0.604 0.010 0.122
Fe 0.896 0.487 0.875
Fe 0.540 0.669 0.376
Fe 0.005 0.498 0.497
Ni 0.103 0.123 0.011
Ni 0.920 0.164 0.750
Ni 0.394 0.377 0.989
Ni 0.094 0.508 0.128
Ni 0.408 0.995 0.876
Ni 0.093 0.830 0.244
Ni 0.600 0.629 0.012
Ni 0.904 0.872 0.988
O 0.843 0.086 0.967
O 0.656 0.413 0.031
O 0.337 0.590 0.973
O 0.163 0.913 0.028
F 0.789 0.003 0.513
F 0.101 0.609 0.271
F 0.710 0.497 0.487
F 0.462 0.442 0.766
F 0.223 0.175 0.777
F 0.593 0.850 0.982
F 0.044 0.051 0.235
F 0.878 0.353 0.272
F 0.908 0.650 0.017
F 0.482 0.240 0.472
F 0.018 0.260 0.527
F 0.394 0.901 0.729
F 0.271 0.326 0.220
F 0.629 0.149 0.730
F 0.297 0.503 0.514
F 0.589 0.104 0.278
F 0.204 0.997 0.486
F 0.957 0.943 0.765
F 0.715 0.685 0.780
F 0.093 0.343 0.987
F 0.539 0.565 0.234
F 0.383 0.850 0.264
F 0.406 0.157 0.013
F 0.990 0.736 0.469
F 0.510 0.762 0.533
F 0.912 0.384 0.724
F 0.792 0.816 0.223
F 0.110 0.646 0.732
Fe has 4 or 6 O/F at 1.90–2.18 Å (uncounted ones from 2.26); Ni has 5 or 6 O/F at 1.92–2.18 Å.
By those neighbours, the Fe polyhedra share corners and edges with one another and form a three-dimensional network; the Ni polyhedra share corners and edges with one another and form sheets. All the bonds between cations and anions together form a three-dimensional network.

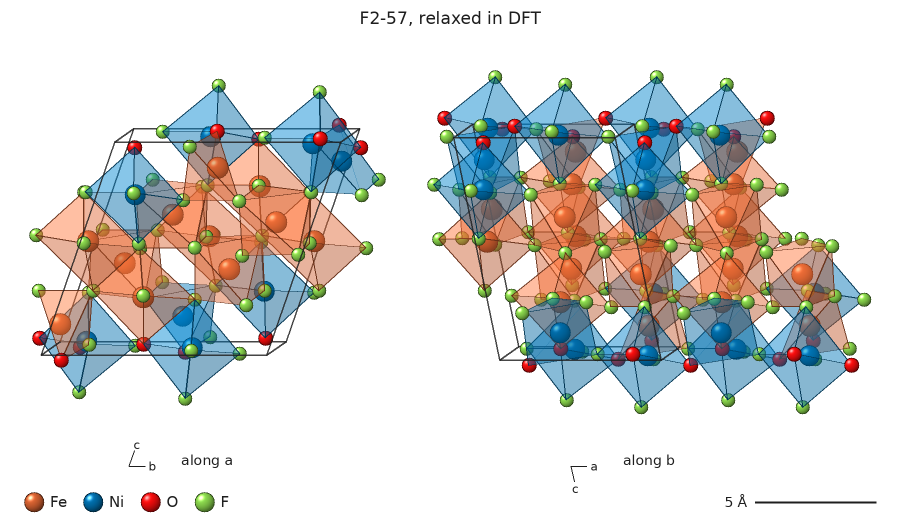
F2-57, relaxed in DFT, seen along a (left) and along b (right), with its conventional cell outlined. Polyhedra are drawn round Fe and Ni.

Volume 11.44 Å³/atom. Energy +16.1 meV/atom above DFT's lowest, where the learned potential had +17.2 above its own lowest of these.
On the final k-mesh, 4×3×3, the largest force is 0.030 eV/Å.
The gap is 0.29 eV, and direct.
The valence top lies at k = (0.500, 0.000, 0.000) in the calculated cell's axes in the down spin, and is 95% Fe d and 3% F p. Its inverse masses along x, y and z are 0.06, 0.03 and 0.03 per electron mass.
The conduction bottom lies at k = (0.500, 0.000, 0.000) in the calculated cell's axes in the down spin, and is 84% Ni d, 9% Fe d and 4% F p. Its inverse masses along x, y and z are 0.10, 0.02 and 0.07 per electron mass.
The net moment's size is 56.00 μB for the 50 atoms, with F 0.09 to 0.12, Fe 3.61 to 3.67, Ni 1.71 to 1.75 and O 0.27 in the atoms' spheres.
The relaxation and the bands in r²SCAN+rVV10 took 12993 s on 60 CPU cores (AMD EPYC), not counting earlier runs of it.
The density of states per eV and atom, smeared by 0.1 eV, against the energy in eV from the valence top. An orbital's share counts only what lies in the atoms' spheres. Energies with no states are left out. Columns: total, F p, Fe d, Ni d, O p, up, down.
-8.0: 1.18 0.73 0.07 0.07 0.02 0.69 0.49
-7.8: 1.10 0.69 0.07 0.06 0.02 0.64 0.46
-7.6: 1.09 0.71 0.05 0.05 0.02 0.59 0.50
-7.4: 1.19 0.80 0.05 0.05 0.02 0.59 0.60
-7.2: 1.15 0.79 0.05 0.04 0.02 0.48 0.67
-7.0: 1.15 0.79 0.05 0.05 0.03 0.38 0.77
-6.8: 1.15 0.79 0.05 0.05 0.04 0.44 0.72
-6.6: 1.00 0.65 0.04 0.05 0.06 0.52 0.48
-6.4: 1.00 0.65 0.04 0.05 0.07 0.61 0.40
-6.2: 1.09 0.73 0.04 0.05 0.07 0.60 0.49
-6.0: 1.03 0.70 0.03 0.05 0.07 0.49 0.54
-5.8: 0.90 0.57 0.02 0.06 0.09 0.30 0.60
-5.6: 0.56 0.28 0.02 0.05 0.11 0.13 0.42
-5.4: 0.27 0.08 0.01 0.03 0.09 0.03 0.23
-5.2: 0.11 0.02 0.00 0.01 0.05 0.00 0.11
-5.0: 0.16 0.02 0.00 0.02 0.07 0.00 0.16
-4.8: 0.15 0.02 0.00 0.02 0.07 0.00 0.15
-4.6: 0.12 0.01 0.04 0.04 0.01 0.10 0.03
-4.4: 0.72 0.05 0.33 0.21 0.07 0.59 0.13
-4.2: 0.90 0.06 0.45 0.28 0.03 0.85 0.05
-4.0: 0.93 0.08 0.38 0.40 0.00 0.93 0.00
-3.8: 0.97 0.09 0.31 0.49 0.00 0.97 0.00
-3.6: 0.93 0.09 0.21 0.57 0.00 0.93 0.00
-3.4: 0.73 0.07 0.16 0.45 0.00 0.73 0.00
-3.2: 0.42 0.04 0.16 0.18 0.01 0.37 0.05
-3.0: 0.68 0.06 0.25 0.30 0.01 0.41 0.27
-2.8: 1.09 0.07 0.33 0.58 0.03 0.51 0.58
-2.6: 1.41 0.10 0.52 0.63 0.05 0.78 0.63
-2.4: 1.05 0.09 0.34 0.48 0.06 0.56 0.48
-2.2: 0.73 0.08 0.28 0.26 0.05 0.49 0.24
-2.0: 0.40 0.05 0.13 0.13 0.06 0.33 0.08
-1.8: 0.33 0.03 0.08 0.11 0.07 0.27 0.06
-1.6: 0.19 0.02 0.07 0.04 0.04 0.19 0.00
-1.4: 0.02 0.00 0.01 0.00 0.00 0.02 0.00
-0.6: 0.09 0.00 0.08 0.00 0.00 0.00 0.09
-0.4: 0.46 0.01 0.38 0.01 0.00 0.00 0.46
-0.2: 0.27 0.01 0.23 0.01 0.00 0.00 0.27
0.0: 0.16 0.00 0.14 0.00 0.00 0.00 0.16
0.2: 0.07 0.00 0.02 0.05 0.00 0.00 0.07
0.4: 0.15 0.01 0.01 0.12 0.00 0.00 0.15
0.6: 0.30 0.01 0.05 0.21 0.00 0.00 0.30
0.8: 0.51 0.02 0.14 0.30 0.00 0.00 0.51
1.0: 0.61 0.02 0.34 0.19 0.00 0.00 0.61
1.2: 0.73 0.03 0.48 0.14 0.01 0.00 0.73
1.4: 0.62 0.03 0.42 0.10 0.01 0.00 0.62
1.6: 0.39 0.02 0.25 0.05 0.01 0.02 0.38
1.8: 0.42 0.02 0.25 0.08 0.02 0.01 0.40
2.0: 0.37 0.02 0.24 0.05 0.01 0.01 0.36
2.2: 0.25 0.02 0.17 0.02 0.01 0.02 0.23
2.4: 0.15 0.01 0.10 0.01 0.00 0.01 0.13
2.6: 0.17 0.01 0.10 0.00 0.00 0.03 0.14
2.8: 0.22 0.01 0.14 0.00 0.00 0.03 0.18
3.0: 0.25 0.01 0.17 0.00 0.00 0.03 0.22
3.2: 0.42 0.03 0.31 0.00 0.00 0.04 0.39
3.4: 0.26 0.02 0.18 0.00 0.00 0.03 0.23
3.6: 0.10 0.01 0.04 0.00 0.00 0.03 0.07
3.8: 0.09 0.01 0.01 0.00 0.00 0.05 0.04
4.0: 0.09 0.01 0.01 0.00 0.00 0.05 0.04
4.2: 0.10 0.01 0.01 0.00 0.00 0.06 0.04
4.4: 0.07 0.01 0.00 0.00 0.00 0.04 0.03
4.6: 0.09 0.01 0.00 0.00 0.00 0.05 0.04
4.8: 0.14 0.02 0.00 0.00 0.00 0.08 0.06
5.0: 0.13 0.02 0.00 0.00 0.00 0.07 0.06
5.2: 0.12 0.02 0.00 0.00 0.00 0.07 0.05
5.4: 0.13 0.02 0.00 0.00 0.00 0.08 0.05
5.6: 0.17 0.03 0.00 0.00 0.01 0.09 0.08
5.8: 0.18 0.03 0.00 0.00 0.01 0.11 0.07
6.0: 0.17 0.03 0.00 0.00 0.01 0.10 0.07
6.2: 0.18 0.03 0.00 0.00 0.01 0.10 0.08
6.4: 0.22 0.03 0.00 0.00 0.01 0.10 0.12
6.6: 0.23 0.03 0.00 0.00 0.01 0.13 0.10
6.8: 0.24 0.03 0.00 0.00 0.01 0.14 0.10
7.0: 0.25 0.03 0.00 0.00 0.01 0.14 0.11
7.2: 0.26 0.03 0.00 0.00 0.01 0.14 0.11
7.4: 0.29 0.04 0.00 0.00 0.01 0.15 0.15
7.6: 0.30 0.04 0.00 0.00 0.01 0.17 0.14
7.8: 0.28 0.04 0.00 0.00 0.01 0.14 0.14
8.0: 0.29 0.04 0.00 0.00 0.01 0.14 0.14
8.2: 0.30 0.04 0.00 0.00 0.01 0.15 0.15
8.4: 0.29 0.04 0.00 0.00 0.01 0.14 0.15
8.6: 0.28 0.04 0.00 0.00 0.01 0.14 0.14
8.8: 0.28 0.04 0.00 0.00 0.01 0.12 0.15
9.0: 0.26 0.04 0.00 0.00 0.01 0.11 0.15
9.2: 0.28 0.04 0.00 0.00 0.01 0.13 0.14
9.4: 0.30 0.04 0.00 0.00 0.01 0.16 0.14
9.6: 0.29 0.04 0.00 0.00 0.01 0.16 0.13
9.8: 0.27 0.04 0.00 0.00 0.01 0.15 0.12
10.0: 0.32 0.04 0.01 0.00 0.01 0.17 0.14
10.2: 0.38 0.05 0.01 0.00 0.01 0.21 0.17
10.4: 0.36 0.05 0.01 0.00 0.01 0.20 0.16
10.6: 0.34 0.05 0.01 0.00 0.01 0.17 0.17
10.8: 0.37 0.05 0.01 0.00 0.01 0.18 0.19
11.0: 0.35 0.04 0.01 0.00 0.01 0.14 0.20
11.2: 0.30 0.04 0.01 0.00 0.01 0.12 0.18
11.4: 0.28 0.03 0.01 0.00 0.01 0.11 0.17
11.6: 0.21 0.02 0.00 0.00 0.01 0.07 0.14
11.8: 0.18 0.02 0.00 0.00 0.00 0.05 0.13
12.0: 0.17 0.02 0.00 0.00 0.00 0.04 0.13
12.2: 0.15 0.01 0.00 0.00 0.00 0.04 0.11
12.4: 0.13 0.01 0.00 0.00 0.00 0.05 0.07

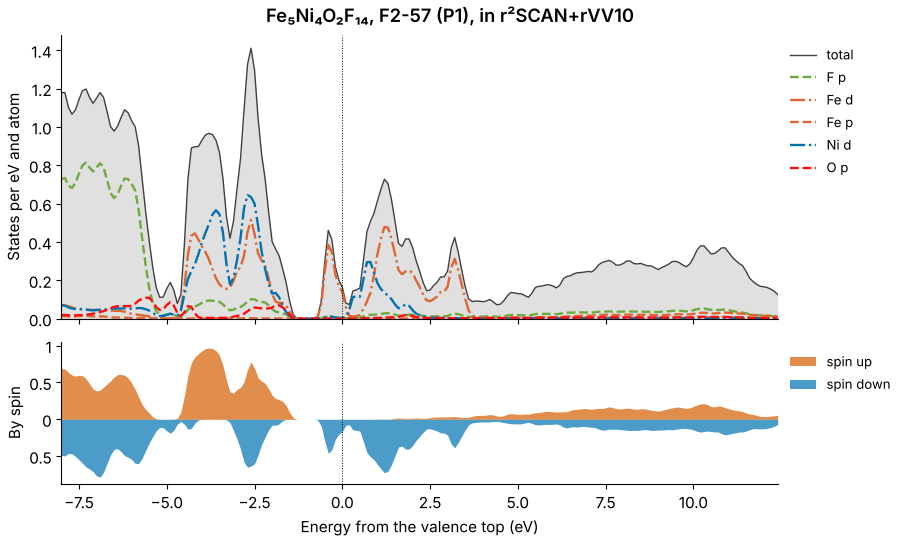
Density of states of F2-57, smeared by 0.1 eV. The gap on the k-mesh is 0.29 eV. The valence top has most weight on Fe d, and the conduction bottom on Ni d. No bands along a path were calculated for this cell of 50 atoms.
